# Adsorption of small molecules: Si3SnGeO9, polymorph F1

The nominal charges in Si3SnGeO9 are Si +4, Sn +2, Ge +4 and O -2.

## Set-up

The slabs are cut from F1-28, the ordering of polymorph F1 that stands for the most weight at 300 K, 66%. Its indices are those of the surface energies.

The adsorption energy is E = E_both − E_slab − E_molecule, which is negative where the molecule binds. It bears on how the crystal takes to air, and on its use as a sensor or a catalyst.

The face is (001), on its best cut. It is the upper side of the (001) slab, whose other side differs and isn't searched. It is in a slab of 112 atoms whose surface cell is 9.95 by 8.23 Å at 92.9°, with one molecule in it. The sites are searched in PET-MAD, an open machine-learned potential trained on r²SCAN, with the D3 dispersion correction added. In each try the molecule is turned at random, lowered at a random place until it touches, and relaxed together with 26 of the slab's atoms. Those over 4 Å under the top are held. Water is also started split, as OH and H. A molecule counts as split if its own bonds have changed. After each try the molecule is taken away and the face relaxed again. If that lies over 0.05 eV under the clean face, the molecule has also set off a change of the face, and E_slab is the changed face's energy. A try doesn't count if it gains over 6 eV, if it only swaps an H with the slab, or if the molecule or a piece of it ends over 4.5 Å from the slab.

## The search

PET-MAD returned −903.7852 eV for the clean slab, and the following for the molecules alone.

| Molecule | Energy (eV) | Bonds (Å) |
| --- | --- | --- |
| H₂O | −15.3019 | O–H 0.96, O–H 0.96 |
| CO₂ | −24.7570 | C–O 1.16, C–O 1.16 |
| CO | −16.0395 | O–C 1.13 |
| NH₃ | −20.7768 | N–H 1.01, N–H 1.01, N–H 1.01 |

### H₂O

The contacts are the shortest distance from each of the molecule's elements to the slab, and name the molecule's atom first. The height is its mean above the face's outermost atom.

| Started | Ended | Energy (eV) | E_slab (eV) | Adsorption energy (eV) | Its bonds (Å) | Closest contacts (Å) | Height (Å) | Face's largest move (Å) | Counts |
| --- | --- | --- | --- | --- | --- | --- | --- | --- | --- |
| whole | whole | −920.0943 | −903.7852 | −1.007 | O–H 0.97, O–H 0.98 | H–O 1.91, O–Sn 2.29 | −0.54 | 1.40 | yes |
| whole | whole | −920.0941 | −903.7852 | −1.007 | O–H 0.97, O–H 0.98 | H–O 1.91, O–Sn 2.29 | −0.55 | 1.37 | yes |
| split | split | −920.0791 | −903.7852 | −0.992 | O–H 0.97 | H–O 0.99, O–Si 1.69 | −1.30 | 2.65 | yes |
| split | split | −920.0787 | −903.7852 | −0.992 | O–H 0.98 | H–O 0.97, O–Sn 2.09 | −1.15 | 2.09 | yes, though still falling |
| split | split | −920.0684 | −903.7852 | −0.981 | O–H 0.98 | H–O 0.97, O–Sn 2.09 | −1.15 | 2.14 | yes, though still falling |
| split | split | −919.8302 | −903.7852 | −0.743 | O–H 0.97 | H–O 0.98, O–Sn 2.13 | −0.40 | 1.08 | yes |
| whole | whole | −919.8132 | −903.7852 | −0.726 | O–H 0.97, O–H 0.98 | H–O 1.94, O–Sn 2.42 | 0.89 | 0.30 | yes |
| whole | whole | −919.8115 | −903.7852 | −0.724 | O–H 0.97, O–H 0.98 | H–O 1.95, O–Sn 2.43 | 0.91 | 0.34 | yes |
| whole | whole | −919.7638 | −903.7852 | −0.677 | O–H 0.96, O–H 0.98 | H–O 1.78, O–Sn 2.63 | −0.48 | 1.06 | yes |
| split | whole | −919.7263 | −903.7852 | −0.639 | O–H 0.96, O–H 0.98 | H–O 1.75, O–O 2.72 | −0.34 | 0.33 | yes |
| whole | whole | −919.7248 | −903.7852 | −0.638 | O–H 0.96, O–H 0.98 | H–O 1.75, O–O 2.72 | −0.28 | 0.30 | yes |
| whole | whole | −919.7045 | −903.7852 | −0.617 | O–H 0.96, O–H 0.98 | H–O 1.81, O–Sn 2.51 | 1.05 | 0.36 | yes |
| whole | whole | −919.6337 | −903.7852 | −0.546 | O–H 0.96, O–H 0.97 | O–Sn 2.46, H–O 2.57 | 1.52 | 0.21 | yes |
| split | whole | −919.5117 | −903.7852 | −0.424 | O–H 0.96, O–H 0.97 | H–O 1.88, O–O 2.80 | 0.71 | 0.09 | yes, though still falling |
| split | split | −919.5089 | −903.7852 | −0.422 | O–H 0.96 | H–O 0.98, O–Sn 2.16 | 0.31 | 1.57 | yes |
| whole | whole | −919.4743 | −903.7852 | −0.387 | O–H 0.96, O–H 0.97 | H–O 1.93, O–O 2.87 | 0.57 | 0.16 | yes |
| whole | whole | −919.4710 | −903.7852 | −0.384 | O–H 0.96, O–H 0.97 | H–O 1.95, O–O 2.89 | 0.54 | 0.12 | yes |
| whole | whole | −919.4015 | −903.7852 | −0.314 | O–H 0.96, O–H 0.97 | H–O 1.90, O–O 2.76 | 1.54 | 0.09 | yes |
| whole | whole | −919.3959 | −903.7852 | −0.309 | O–H 0.96, O–H 0.97 | H–O 1.96, O–O 2.91 | 0.97 | 0.13 | yes |
| whole | whole | −919.1886 | −903.7852 | −0.101 | O–H 0.96, O–H 0.96 | H–Sn 2.95, O–Sn 3.55 | 3.14 | 0.09 | yes |
| whole | whole | −919.1768 | −903.7852 | −0.090 | O–H 0.96, O–H 0.96 | O–Sn 3.28, H–Sn 3.40 | 3.21 | 0.06 | yes |
| split | split | −919.3294 | −904.0463 | 0.019 | O–H 0.97 | H–O 0.98, O–Sn 2.19 | −1.07 | 1.96 | yes |
| split | split | −919.3163 | −904.0899 | 0.075 | O–H 0.97 | H–O 1.00, O–Sn 2.17 | −2.17 | 1.89 | yes |
| split | split | −918.9156 | −904.0945 | 0.481 | O–H 0.97 | H–O 0.98, O–Sn 2.16 | −0.34 | 1.71 | yes |
| split | split | −918.9009 | −904.1025 | 0.504 | O–H 0.97 | H–O 0.98, O–Sn 2.20 | −0.24 | 1.71 | yes |
| split | split | −917.9100 | −903.7852 | 1.177 | O–H 0.96 | H–O 0.98, O–Ge 1.80 | −1.79 | 1.00 | yes |
| split | split | −917.1868 | −903.7852 | 1.900 | O–H 0.96 | H–O 0.99, O–Si 1.70 | −1.45 | 0.98 | yes |
| split | split | −917.0873 | −903.7852 | 2.000 | O–H 0.96 | H–O 0.98, O–Ge 1.94 | −1.00 | 0.73 | yes |

### CO₂

| Started | Ended | Energy (eV) | E_slab (eV) | Adsorption energy (eV) | Its bonds (Å) | Closest contacts (Å) | Height (Å) | Face's largest move (Å) | Counts |
| --- | --- | --- | --- | --- | --- | --- | --- | --- | --- |
| whole | whole | −928.9902 | −903.7852 | −0.448 | C–O 1.16, C–O 1.16 | C–O 2.81, O–O 3.04 | 0.81 | 0.11 | yes |
| whole | whole | −928.9881 | −903.7852 | −0.446 | C–O 1.16, C–O 1.16 | C–O 2.82, O–O 3.05 | 0.75 | 0.17 | yes |
| whole | whole | −928.9840 | −903.7852 | −0.442 | C–O 1.16, C–O 1.16 | C–O 2.82, O–O 3.04 | 0.82 | 0.12 | yes |
| whole | whole | −928.9824 | −903.7852 | −0.440 | C–O 1.16, C–O 1.16 | C–O 2.72, O–O 2.93 | 0.88 | 0.14 | yes |
| whole | whole | −928.9274 | −903.7852 | −0.385 | C–O 1.16, C–O 1.16 | C–O 3.04, O–O 3.24 | 1.03 | 0.19 | yes |
| whole | whole | −928.9238 | −903.7852 | −0.382 | C–O 1.16, C–O 1.16 | C–O 2.84, O–O 2.96 | 2.17 | 0.06 | yes |
| whole | whole | −928.9182 | −903.7852 | −0.376 | C–O 1.16, C–O 1.16 | C–O 2.91, O–Sn 2.96 | 2.25 | 0.10 | yes |
| whole | whole | −928.9003 | −903.7852 | −0.358 | C–O 1.16, C–O 1.16 | C–O 3.06, O–O 3.13 | 1.39 | 0.14 | yes |
| whole | whole | −928.8571 | −903.7852 | −0.315 | C–O 1.16, C–O 1.16 | C–O 2.92, O–O 3.06 | 1.64 | 0.12 | yes |
| whole | whole | −928.8380 | −903.7852 | −0.296 | C–O 1.16, C–O 1.16 | O–O 3.14, C–O 3.26 | 1.72 | 0.08 | yes |
| whole | whole | −928.7881 | −903.7852 | −0.246 | C–O 1.16, C–O 1.16 | C–Sn 3.80, O–Sn 3.80 | 3.57 | 0.07 | yes |
| whole | whole | −928.7749 | −903.7852 | −0.233 | C–O 1.16, C–O 1.16 | O–Sn 3.41, C–Sn 3.60 | 3.38 | 0.05 | yes |
| whole | whole | −928.7739 | −903.7852 | −0.232 | C–O 1.16, C–O 1.16 | O–Sn 3.37, C–Sn 3.65 | 3.54 | 0.04 | yes |
| whole | whole | −928.7677 | −903.7852 | −0.225 | C–O 1.16, C–O 1.16 | C–Sn 3.68, O–Sn 3.82 | 3.28 | 0.10 | yes |

### CO

| Started | Ended | Energy (eV) | E_slab (eV) | Adsorption energy (eV) | Its bonds (Å) | Closest contacts (Å) | Height (Å) | Face's largest move (Å) | Counts |
| --- | --- | --- | --- | --- | --- | --- | --- | --- | --- |
| whole | whole | −920.0504 | −903.7852 | −0.226 | O–C 1.12 | C–O 3.01, O–O 3.23 | 0.78 | 0.09 | yes |
| whole | whole | −920.0351 | −903.7852 | −0.210 | O–C 1.13 | C–O 3.08, O–O 3.14 | 1.03 | 0.10 | yes |
| whole | whole | −920.0254 | −903.7852 | −0.201 | O–C 1.13 | C–O 3.07, O–O 3.16 | 1.22 | 0.09 | yes |
| whole | whole | −920.0239 | −903.7852 | −0.199 | O–C 1.13 | C–O 3.14, O–O 3.16 | 1.46 | 0.09 | yes |
| whole | whole | −920.0236 | −903.7852 | −0.199 | O–C 1.13 | C–O 3.15, O–O 3.27 | 1.22 | 0.04 | yes |
| whole | whole | −920.0160 | −903.7852 | −0.191 | O–C 1.13 | C–O 3.18, O–O 3.27 | 1.22 | 0.06 | yes |
| whole | whole | −920.0089 | −903.7852 | −0.184 | O–C 1.13 | C–O 3.28, O–O 3.37 | 0.98 | 0.14 | yes |
| whole | whole | −919.9703 | −903.7852 | −0.146 | O–C 1.13 | C–O 3.28, O–O 3.41 | 1.47 | 0.12 | yes |
| whole | whole | −919.9493 | −903.7852 | −0.125 | O–C 1.13 | O–Sn 3.41, C–O 3.42 | 2.79 | 0.06 | yes |
| whole | whole | −919.9486 | −903.7852 | −0.124 | O–C 1.13 | C–Sn 3.22, O–Sn 4.20 | 2.90 | 0.07 | yes |
| whole | whole | −919.9207 | −903.7852 | −0.096 | O–C 1.13 | C–O 3.61, O–Sn 3.89 | 3.13 | 0.14 | yes |
| whole | whole | −919.8963 | −903.7852 | −0.072 | O–C 1.13 | C–Sn 3.81, O–Sn 4.16 | 3.63 | 0.06 | yes |
| whole | whole | −919.8960 | −903.7852 | −0.071 | O–C 1.13 | O–Sn 3.76, C–Sn 4.03 | 3.73 | 0.06 | yes |
| whole | whole | −919.8938 | −903.7852 | −0.069 | O–C 1.13 | C–Sn 4.03, O–Sn 4.07 | 3.87 | 0.07 | yes |

### NH₃

| Started | Ended | Energy (eV) | E_slab (eV) | Adsorption energy (eV) | Its bonds (Å) | Closest contacts (Å) | Height (Å) | Face's largest move (Å) | Counts |
| --- | --- | --- | --- | --- | --- | --- | --- | --- | --- |
| whole | whole | −925.7514 | −903.7852 | −1.189 | N–H 1.01, N–H 1.02, N–H 1.02 | H–O 2.12, N–Sn 2.32 | −0.40 | 1.55 | yes |
| whole | whole | −925.4315 | −903.7852 | −0.870 | N–H 1.01, N–H 1.02, N–H 1.02 | H–O 2.26, N–Sn 2.43 | 1.41 | 0.35 | yes |
| whole | whole | −925.4304 | −903.7852 | −0.868 | N–H 1.01, N–H 1.01, N–H 1.02 | H–O 2.39, N–Sn 2.43 | 1.49 | 0.32 | yes |
| whole | whole | −925.4269 | −903.7852 | −0.865 | N–H 1.01, N–H 1.01, N–H 1.02 | H–O 2.37, N–Sn 2.41 | 1.49 | 0.31 | yes, though still falling |
| whole | whole | −925.4243 | −903.7852 | −0.862 | N–H 1.01, N–H 1.02, N–H 1.02 | H–O 2.18, N–Sn 2.43 | 1.37 | 0.38 | yes, though still falling |
| whole | whole | −925.0973 | −903.7852 | −0.535 | N–H 1.01, N–H 1.01, N–H 1.02 | H–O 2.00, N–Sn 2.89 | 0.27 | 0.27 | yes |
| whole | whole | −924.8733 | −903.7852 | −0.311 | N–H 1.01, N–H 1.01, N–H 1.02 | H–O 2.20, N–O 3.21 | 1.13 | 0.11 | yes |
| whole | whole | −924.8718 | −903.7852 | −0.310 | N–H 1.01, N–H 1.01, N–H 1.01 | H–O 2.21, N–O 3.21 | 1.07 | 0.11 | yes |
| whole | whole | −924.8707 | −903.7852 | −0.309 | N–H 1.01, N–H 1.01, N–H 1.02 | H–O 2.20, N–O 3.20 | 1.03 | 0.07 | yes |
| whole | whole | −924.8523 | −903.7852 | −0.290 | N–H 1.01, N–H 1.01, N–H 1.01 | H–O 2.37, N–Sn 2.93 | 1.81 | 0.10 | yes |
| whole | whole | −924.7529 | −903.7852 | −0.191 | N–H 1.01, N–H 1.01, N–H 1.02 | H–O 2.24, N–O 3.25 | 1.84 | 0.13 | yes |
| whole | whole | −924.6639 | −903.7852 | −0.102 | N–H 1.01, N–H 1.01, N–H 1.01 | H–Sn 3.22, N–Sn 3.58 | 3.19 | 0.11 | yes |
| whole | whole | −924.6576 | −903.7852 | −0.096 | N–H 1.01, N–H 1.01, N–H 1.01 | H–Sn 3.18, N–Sn 3.79 | 3.21 | 0.07 | yes |
| whole | whole | −924.6453 | −903.7852 | −0.083 | N–H 1.01, N–H 1.01, N–H 1.01 | H–Sn 3.31, N–Sn 3.92 | 3.61 | 0.05 | yes |

For the most strongly bound try, NH₃, E = −925.7514 − (−903.7852) − (−20.7768) = −1.189 eV. The whole search took 15 minutes on a machine with 60 CPU cores.

## Result

| Molecule | PET-MAD (eV) | Closest contacts (Å) |
| --- | --- | --- |
| NH₃ | −1.19 | H–O 2.12, N–Sn 2.32 |
| H₂O | −1.01 | H–O 1.91, O–Sn 2.29 |
| H₂O, split | −0.99 | H–O 0.99, O–Si 1.69 |
| CO₂ | −0.45 | C–O 2.81, O–O 3.04 |
| CO | −0.23 | C–O 3.01, O–O 3.23 |

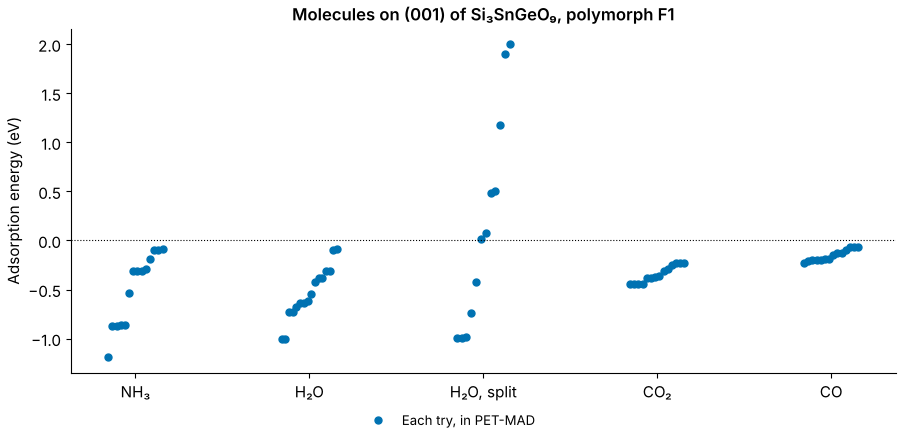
The adsorption energy at the end of each try that counts. Below zero the molecule is bound.

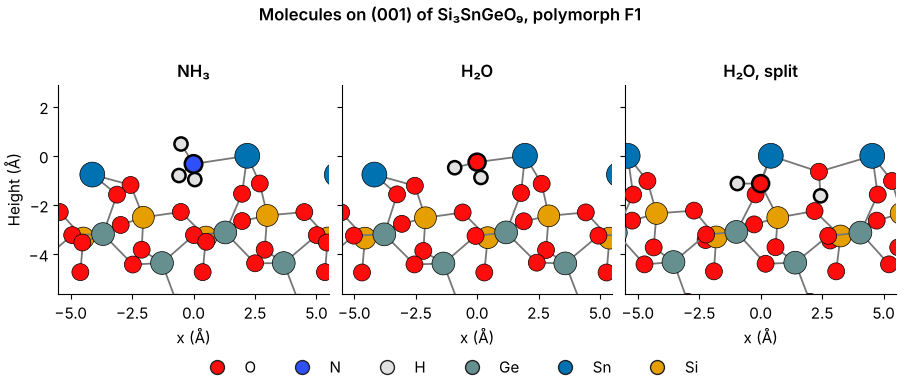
The geometries of the most strongly bound molecules in PET-MAD, seen along y, with a slice of the slab 7.2 Å deep. The molecule's atoms have heavy outlines and are drawn in front, and heights are from the face's outermost atom, which can lie outside the slice.

## Limits

These are static energies at 0 K for one molecule in each cell, with no zero-point energy or entropy. No barrier to splitting was calculated, and a search from random starts can miss the lowest site. Molecules with a spin, such as O₂, were left out, as PET-MAD has none. CO₂ was only started straight, and its lowest try stayed nearly so. Bent and bonded to the face, it might bind far more strongly. Under NH₃ an atom of the face moves 1.6 Å. Under H₂O an atom of the face moves 1.4 Å. Under H₂O, split, an atom of the face moves 2.6 Å. No try has a value in DFT, so these have no error bar.

## Warnings and later runs

These are from the report's output for this calculation, and apply here too.

PET-MAD usually overbinds CO₂. On other faces, DFT bound it more weakly in 95% of 257 checks, by a median of 0.15 eV, or 28%.
